# The electronic properties of each polymorph of Na2Li2TiSiF12

The nominal charges in Na2Li2TiSiF12 are Na +1, Li +1, Ti +4, Si +4 and F -1. A search with a learned interatomic potential found its low states, of which a few were chosen to stand for the rest. The states were relaxed in DFT (VASP 6.6.1, r²SCAN+rVV10, PAW, a cutoff of 600 eV, no spin-orbit coupling and no U), keeping their symmetry. They were picked by the potential's energies, as the lowest states of the close polymorphs and of some unlike ones, with samples of the orderings, so some low states are left out. The relaxations used a coarser k-mesh than the final energies and bands. A structure is given by its space group, its conventional cell in Å and degrees, and one atom of each site, with its Wyckoff position and fractional coordinates. Wave vectors and meshes refer to the primitive cell that was calculated, which isn't always the one printed. An atom's neighbours are those within 1.2 times the distance of its nearest, with each distance scaled by the two atoms' covalent radii, and any within the sum of those radii.

The states, with their space group (at a looser tolerance than in the listed structures), their energy in meV per atom above the lowest in DFT and in the learned potential, their volume in Å³/atom, and their r²SCAN+rVV10 gap in eV:
S40 (an ordered state), Pc: 0.0, +2.9, 10.79, 5.30 (11.01 in the hybrid)
S56 (an ordered state of polymorph S40), P21: +1.7, +4.2, 10.81, 5.26 (10.97 in the hybrid)
F1-1 (one ordering of polymorph F1), P21212: +2.9, 0.0, 11.32, 5.34 (11.02 in the hybrid)
F1-2 (one ordering of polymorph F1), P2: +3.2, +0.5, 11.31, 5.36 (11.05 in the hybrid)
S16 (one ordering of polymorph F1), C2: +3.9, +1.6, 11.31, 5.29 (10.98 in the hybrid)
S19 (one ordering of polymorph F2), C2: +4.7, +2.0, 11.34, 5.41 (11.11 in the hybrid)
S51 (an ordered state), P2: +4.8, +3.9, 11.13, 5.30 (11.00 in the hybrid)
S20 (one ordering of polymorph F3), P2: +4.9, +2.0, 11.36, 5.44 (11.13 in the hybrid)
S45 (an ordered state), P1: +5.0, +3.3, 11.30, 5.30 (10.98 in the hybrid)
S29 (an ordered state of polymorph S35), P3: +5.2, +2.5, 11.36, 5.50 (11.20 in the hybrid)
S34 (an ordered state), P31c: +5.4, +2.7, 11.35, 5.49 (11.19 in the hybrid)
S35 (an ordered state), P312: +5.4, +2.7, 11.35, 5.49 (11.18 in the hybrid)
F2-2 (one ordering of polymorph F2), P312: +5.4, +2.7, 11.35, 5.47 (11.16 in the hybrid)
F3-3 (one ordering of polymorph F3), C2: +5.5, +2.9, 11.35, 5.41 (11.11 in the hybrid)
F1-15 (an ordering of polymorph F1), P1: +10.7, +7.1, 11.40, 5.23 (10.94 in the hybrid)
S441 (an ordered state), P1: +11.2, +11.8, 10.92, 5.28 (10.96 in the hybrid)
S365 (an ordered state), P1: +14.3, +10.4, 11.37, 5.40 (11.03 in the hybrid)
S450 (an ordered state), P2/m: +15.9, +12.1, 11.49, 5.32 (11.04 in the hybrid)
F1-SQS (a special quasirandom structure of polymorph F1), P1: +19.9, +18.5, 11.31, 5.32 (11.02 in the hybrid)
S560 (an ordered state), P2/m: +25.5, +15.3, 12.18, 5.49 (11.17 in the hybrid)
F4-3 (one ordering of polymorph F4), P1: +27.8, +28.1, 11.23, 5.25 (10.94 in the hybrid)
F4-15 (an ordering of polymorph F4), P1: +40.2, +35.1, 11.86, 5.26 (10.97 in the hybrid)
The hybrid's share of exact exchange is 1/ε∞. For F1-2, S16, S19, S20, S35, F2-2, F3-3, S365, S441, S450, S560, F4-3, F4-15, F1-1, S45, S29, S34, S51, F1-15 and F1-SQS it was taken from another low structure's ε∞. Any other ordering takes its framework's.

The polymorphs in DFT, with the static energy of the lowest state calculated for each, in meV per atom above the lowest of all and then against the competing mixture:
S40: 0.0, -1.2
F1: +2.9, +1.7
F2: +4.7, +3.4
S51: +4.8, +3.5
F3: +4.9, +3.7
S45: +5.0, +3.7
S35: +5.2, +4.0
S34: +5.4, +4.2
S441: +11.2, +10.0
S365: +14.3, +13.1
S450: +15.9, +14.7
S560: +25.5, +24.3
F4: +27.8, +26.6
With the potential's free energies shifted by DFT, the lowest polymorph with DFT and its free energy above the products in meV per atom are S40 at -1.1 at 100 K, S40 at -0.8 at 300 K, F1 at -1.0 at 450 K, F1 at -1.6 at 600 K and F1 at +14.4 at 900 K.

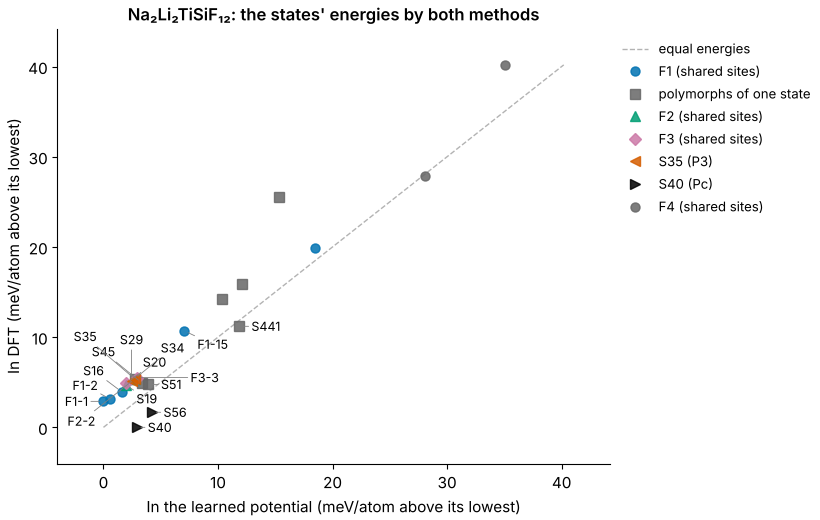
The static energies of the 22 states relaxed in r²SCAN+rVV10 against the learned potential's, by polymorph. DFT puts S40 lowest, and the potential's lowest of these, F1-1, 2.9 meV/atom above it. After a common shift the two differ by 2.6 meV/atom, as a root mean square.

## Each polymorph's properties

Each polymorph has its own properties, averaged over its own orderings and no others. An ordering's share is the potential's, for all the orderings that it stands for, times the Boltzmann factor of what DFT changes in the energy of its cell. Where one ordering's DFT energy is rough, its polymorph keeps the potential's shares, and DFT moves no weight. An error of 1 meV per atom in a large cell is several kT, so DFT's shares can fall on one ordering by chance, and the average under the potential's own shares follows in brackets. The spread is that over the orderings. The polymorphs' properties are for static structures, with no thermal expansion and no shift of the gap by vibrations.

Polymorph S40 at 100 K, from its state S40 alone, its lowest in free energy:
volume: 10.79 Å³/atom
r²SCAN+rVV10 gap: 5.297 eV
r²SCAN+rVV10 direct gap: 5.297 eV
gap in the hybrid: 11.006 eV
mean inverse hole mass: 0.06 per electron mass
mean inverse electron mass: 0.02 per electron mass
framework's ε∞: 2.09

Polymorph S40 at 200 K, from its state S40 alone, its lowest in free energy:
volume: 10.79 Å³/atom
r²SCAN+rVV10 gap: 5.297 eV
r²SCAN+rVV10 direct gap: 5.297 eV
gap in the hybrid: 11.006 eV
mean inverse hole mass: 0.06 per electron mass
mean inverse electron mass: 0.02 per electron mass
framework's ε∞: 2.09

Polymorph S40 at 300 K, from its state S40 alone, its lowest in free energy:
volume: 10.79 Å³/atom
r²SCAN+rVV10 gap: 5.297 eV
r²SCAN+rVV10 direct gap: 5.297 eV
gap in the hybrid: 11.006 eV
mean inverse hole mass: 0.06 per electron mass
mean inverse electron mass: 0.02 per electron mass
framework's ε∞: 2.09

Polymorph S40 at 450 K, from its state S40 alone, its lowest in free energy:
volume: 10.79 Å³/atom
r²SCAN+rVV10 gap: 5.297 eV
r²SCAN+rVV10 direct gap: 5.297 eV
gap in the hybrid: 11.006 eV
mean inverse hole mass: 0.06 per electron mass
mean inverse electron mass: 0.02 per electron mass
framework's ε∞: 2.09

Polymorph S40 at 600 K, from its state S56 alone, its lowest in free energy:
volume: 10.81 Å³/atom
r²SCAN+rVV10 gap: 5.258 eV
r²SCAN+rVV10 direct gap: 5.261 eV
gap in the hybrid: 10.970 eV
mean inverse hole mass: 0.04 per electron mass
mean inverse electron mass: 0.02 per electron mass
framework's ε∞: 2.09

Polymorph S40 at 750 K, from its state S56 alone, its lowest in free energy:
volume: 10.81 Å³/atom
r²SCAN+rVV10 gap: 5.258 eV
r²SCAN+rVV10 direct gap: 5.261 eV
gap in the hybrid: 10.970 eV
mean inverse hole mass: 0.04 per electron mass
mean inverse electron mass: 0.02 per electron mass
framework's ε∞: 2.09

Polymorph S40 at 900 K, from its state S56 alone, its lowest in free energy:
volume: 10.81 Å³/atom
r²SCAN+rVV10 gap: 5.258 eV
r²SCAN+rVV10 direct gap: 5.261 eV
gap in the hybrid: 10.970 eV
mean inverse hole mass: 0.04 per electron mass
mean inverse electron mass: 0.02 per electron mass
framework's ε∞: 2.09

Polymorph S40 at 1050 K, from its state S56 alone, its lowest in free energy:
volume: 10.81 Å³/atom
r²SCAN+rVV10 gap: 5.258 eV
r²SCAN+rVV10 direct gap: 5.261 eV
gap in the hybrid: 10.970 eV
mean inverse hole mass: 0.04 per electron mass
mean inverse electron mass: 0.02 per electron mass
framework's ε∞: 2.09

Polymorph S40 at 1200 K, from its state S56 alone, its lowest in free energy:
volume: 10.81 Å³/atom
r²SCAN+rVV10 gap: 5.258 eV
r²SCAN+rVV10 direct gap: 5.261 eV
gap in the hybrid: 10.970 eV
mean inverse hole mass: 0.04 per electron mass
mean inverse electron mass: 0.02 per electron mass
framework's ε∞: 2.09

Polymorph S40 at 1500 K, from its state S56 alone, its lowest in free energy:
volume: 10.81 Å³/atom
r²SCAN+rVV10 gap: 5.258 eV
r²SCAN+rVV10 direct gap: 5.261 eV
gap in the hybrid: 10.970 eV
mean inverse hole mass: 0.04 per electron mass
mean inverse electron mass: 0.02 per electron mass
framework's ε∞: 2.09

Polymorph S40 at 1800 K, from its state S56 alone, its lowest in free energy:
volume: 10.81 Å³/atom
r²SCAN+rVV10 gap: 5.258 eV
r²SCAN+rVV10 direct gap: 5.261 eV
gap in the hybrid: 10.970 eV
mean inverse hole mass: 0.04 per electron mass
mean inverse electron mass: 0.02 per electron mass
framework's ε∞: 2.09

Polymorph F1 at 100 K: F1-1 73%, F1-2 27%. That is 1.7 effective orderings, and DFT moved 15% of the weight.
volume: 11.32 Å³/atom, spread 0.00 (11.32)
r²SCAN+rVV10 gap: 5.342 eV, spread 0.011 (5.338)
r²SCAN+rVV10 direct gap: 5.342 eV, spread 0.011 (5.338)
gap in the hybrid: 11.029 eV, spread 0.011 (11.025)
mean inverse hole mass: 0.10 per electron mass, spread 0.01 (0.09)
mean inverse electron mass: 0.06 per electron mass, spread 0.00 (0.06)

Polymorph F1 at 200 K: F1-1 54%, F1-2 46%. That is 2.0 effective orderings, and DFT moved 12% of the weight.
volume: 11.32 Å³/atom, spread 0.00 (11.32)
r²SCAN+rVV10 gap: 5.347 eV, spread 0.013 (5.344)
r²SCAN+rVV10 direct gap: 5.347 eV, spread 0.012 (5.344)
gap in the hybrid: 11.034 eV, spread 0.012 (11.031)
mean inverse hole mass: 0.10 per electron mass, spread 0.01 (0.10)
mean inverse electron mass: 0.06 per electron mass, spread 0.00 (0.06)

Polymorph F1 at 300 K: F1-2 53%, F1-1 47%. That is 2.0 effective orderings, and DFT moved 8.3% of the weight.
volume: 11.32 Å³/atom, spread 0.00 (11.32)
r²SCAN+rVV10 gap: 5.348 eV, spread 0.013 (5.346)
r²SCAN+rVV10 direct gap: 5.348 eV, spread 0.013 (5.346)
gap in the hybrid: 11.035 eV, spread 0.012 (11.033)
mean inverse hole mass: 0.10 per electron mass, spread 0.01 (0.10)
mean inverse electron mass: 0.06 per electron mass, spread 0.00 (0.06)

Polymorph F1 at 450 K: F1-2 57%, F1-1 42%, F1-15 1.2%. That is 2.0 effective orderings, and DFT moved 6.2% of the weight.
volume: 11.32 Å³/atom, spread 0.01 (11.32)
r²SCAN+rVV10 gap: 5.348 eV, spread 0.018 (5.345)
r²SCAN+rVV10 direct gap: 5.348 eV, spread 0.017 (5.345)
gap in the hybrid: 11.035 eV, spread 0.016 (11.033)
mean inverse hole mass: 0.10 per electron mass, spread 0.01 (0.10)
mean inverse electron mass: 0.06 per electron mass, spread 0.00 (0.06)

Polymorph F1 at 600 K: F1-2 56%, F1-1 38%, F1-15 6.2%. That is 2.2 effective orderings, and DFT moved 6.4% of the weight.
volume: 11.32 Å³/atom, spread 0.02 (11.32)
r²SCAN+rVV10 gap: 5.343 eV, spread 0.032 (5.336)
r²SCAN+rVV10 direct gap: 5.343 eV, spread 0.029 (5.337)
gap in the hybrid: 11.031 eV, spread 0.026 (11.025)
mean inverse hole mass: 0.10 per electron mass, spread 0.02 (0.09)
mean inverse electron mass: 0.05 per electron mass, spread 0.01 (0.05)

Polymorph F1 at 750 K: F1-2 51%, F1-1 33%, F1-15 16%. That is 2.5 effective orderings, and DFT moved 7.8% of the weight.
volume: 11.33 Å³/atom, spread 0.03 (11.34)
r²SCAN+rVV10 gap: 5.331 eV, spread 0.047 (5.321)
r²SCAN+rVV10 direct gap: 5.333 eV, spread 0.042 (5.324)
gap in the hybrid: 11.022 eV, spread 0.037 (11.014)
mean inverse hole mass: 0.09 per electron mass, spread 0.03 (0.08)
mean inverse electron mass: 0.05 per electron mass, spread 0.01 (0.05)

Polymorph F1 at 900 K: F1-2 45%, F1-15 28%, F1-1 27%. That is 2.8 effective orderings, and DFT moved 9.1% of the weight.
volume: 11.34 Å³/atom, spread 0.04 (11.35)
r²SCAN+rVV10 gap: 5.316 eV, spread 0.057 (5.304)
r²SCAN+rVV10 direct gap: 5.320 eV, spread 0.051 (5.309)
gap in the hybrid: 11.010 eV, spread 0.045 (11.001)
mean inverse hole mass: 0.08 per electron mass, spread 0.04 (0.07)
mean inverse electron mass: 0.05 per electron mass, spread 0.01 (0.05)

Polymorph F1 at 1050 K: F1-15 41%, F1-2 37%, F1-1 22%. That is 2.8 effective orderings, and DFT moved 8.8% of the weight.
volume: 11.35 Å³/atom, spread 0.04 (11.36)
r²SCAN+rVV10 gap: 5.301 eV, spread 0.062 (5.289)
r²SCAN+rVV10 direct gap: 5.306 eV, spread 0.055 (5.296)
gap in the hybrid: 10.998 eV, spread 0.049 (10.989)
mean inverse hole mass: 0.07 per electron mass, spread 0.04 (0.06)
mean inverse electron mass: 0.05 per electron mass, spread 0.01 (0.04)

Polymorph F1 at 1200 K: F1-15 51%, F1-2 31%, F1-1 18%. That is 2.6 effective orderings, and DFT moved 7.7% of the weight.
volume: 11.36 Å³/atom, spread 0.04 (11.36)
r²SCAN+rVV10 gap: 5.287 eV, spread 0.063 (5.278)
r²SCAN+rVV10 direct gap: 5.295 eV, spread 0.056 (5.286)
gap in the hybrid: 10.988 eV, spread 0.050 (10.980)
mean inverse hole mass: 0.06 per electron mass, spread 0.04 (0.05)
mean inverse electron mass: 0.04 per electron mass, spread 0.01 (0.04)

Polymorph F1 at 1500 K: F1-15 66%, F1-2 21%, F1-1 12%. That is 2.0 effective orderings, and DFT moved 5.3% of the weight.
volume: 11.37 Å³/atom, spread 0.04 (11.37)
r²SCAN+rVV10 gap: 5.268 eV, spread 0.059 (5.261)
r²SCAN+rVV10 direct gap: 5.278 eV, spread 0.053 (5.272)
gap in the hybrid: 10.973 eV, spread 0.047 (10.968)
mean inverse hole mass: 0.05 per electron mass, spread 0.04 (0.04)
mean inverse electron mass: 0.04 per electron mass, spread 0.01 (0.04)

Polymorph F1 at 1800 K: F1-15 76%, F1-2 16%, F1-1 8.6%. That is 1.6 effective orderings, and DFT moved 3.6% of the weight.
volume: 11.38 Å³/atom, spread 0.04 (11.38)
r²SCAN+rVV10 gap: 5.257 eV, spread 0.054 (5.252)
r²SCAN+rVV10 direct gap: 5.268 eV, spread 0.048 (5.264)
gap in the hybrid: 10.964 eV, spread 0.042 (10.960)
mean inverse hole mass: 0.04 per electron mass, spread 0.04 (0.04)
mean inverse electron mass: 0.04 per electron mass, spread 0.01 (0.04)

Polymorph F2 at 100 K: S19 100%. That is 1.0 effective orderings, and the weights are the potential's.
volume: 11.34 Å³/atom, spread 0.00 (11.34)
r²SCAN+rVV10 gap: 5.405 eV, spread 0.002 (5.405)
r²SCAN+rVV10 direct gap: 5.411 eV, spread 0.002 (5.411)
gap in the hybrid: 11.111 eV, spread 0.002 (11.111)
mean inverse hole mass: 0.04 per electron mass, spread 0.00 (0.04)
mean inverse electron mass: 0.01 per electron mass, spread 0.00 (0.01)

Polymorph F2 at 200 K: S19 99%, F2-2 1.1%. That is 1.0 effective orderings, and DFT moved under 0.05% of the weight.
volume: 11.34 Å³/atom, spread 0.00 (11.34)
r²SCAN+rVV10 gap: 5.406 eV, spread 0.007 (5.406)
r²SCAN+rVV10 direct gap: 5.411 eV, spread 0.006 (5.411)
gap in the hybrid: 11.111 eV, spread 0.005 (11.111)
mean inverse hole mass: 0.04 per electron mass, spread 0.00 (0.04)
mean inverse electron mass: 0.01 per electron mass, spread 0.00 (0.01)

Polymorph F2 at 300 K: S19 98%, F2-2 2.3%. That is 1.1 effective orderings, and DFT moved under 0.05% of the weight.
volume: 11.34 Å³/atom, spread 0.00 (11.34)
r²SCAN+rVV10 gap: 5.407 eV, spread 0.010 (5.407)
r²SCAN+rVV10 direct gap: 5.412 eV, spread 0.009 (5.412)
gap in the hybrid: 11.112 eV, spread 0.008 (11.112)
mean inverse hole mass: 0.04 per electron mass, spread 0.00 (0.04)
mean inverse electron mass: 0.01 per electron mass, spread 0.01 (0.01)

Polymorph F2 at 450 K: S19 96%, F2-2 3.9%. That is 1.1 effective orderings, and DFT moved under 0.05% of the weight.
volume: 11.34 Å³/atom, spread 0.00 (11.34)
r²SCAN+rVV10 gap: 5.408 eV, spread 0.013 (5.408)
r²SCAN+rVV10 direct gap: 5.413 eV, spread 0.012 (5.413)
gap in the hybrid: 11.112 eV, spread 0.010 (11.112)
mean inverse hole mass: 0.04 per electron mass, spread 0.00 (0.04)
mean inverse electron mass: 0.02 per electron mass, spread 0.01 (0.02)

Polymorph F2 at 600 K: S19 95%, F2-2 4.9%. That is 1.1 effective orderings, and DFT moved under 0.05% of the weight.
volume: 11.34 Å³/atom, spread 0.00 (11.34)
r²SCAN+rVV10 gap: 5.408 eV, spread 0.014 (5.408)
r²SCAN+rVV10 direct gap: 5.413 eV, spread 0.013 (5.413)
gap in the hybrid: 11.113 eV, spread 0.011 (11.113)
mean inverse hole mass: 0.04 per electron mass, spread 0.01 (0.04)
mean inverse electron mass: 0.02 per electron mass, spread 0.01 (0.02)

Polymorph F2 at 750 K: S19 94%, F2-2 5.7%. That is 1.1 effective orderings, and DFT moved under 0.05% of the weight.
volume: 11.34 Å³/atom, spread 0.00 (11.34)
r²SCAN+rVV10 gap: 5.409 eV, spread 0.015 (5.409)
r²SCAN+rVV10 direct gap: 5.414 eV, spread 0.014 (5.414)
gap in the hybrid: 11.113 eV, spread 0.012 (11.113)
mean inverse hole mass: 0.04 per electron mass, spread 0.01 (0.04)
mean inverse electron mass: 0.02 per electron mass, spread 0.01 (0.02)

Polymorph F2 at 900 K: S19 94%, F2-2 6.3%. That is 1.1 effective orderings, and DFT moved under 0.05% of the weight.
volume: 11.34 Å³/atom, spread 0.00 (11.34)
r²SCAN+rVV10 gap: 5.409 eV, spread 0.016 (5.409)
r²SCAN+rVV10 direct gap: 5.414 eV, spread 0.015 (5.414)
gap in the hybrid: 11.114 eV, spread 0.013 (11.114)
mean inverse hole mass: 0.04 per electron mass, spread 0.01 (0.04)
mean inverse electron mass: 0.02 per electron mass, spread 0.01 (0.02)

Polymorph F2 at 1050 K: S19 93%, F2-2 6.7%. That is 1.1 effective orderings, and DFT moved under 0.05% of the weight.
volume: 11.34 Å³/atom, spread 0.00 (11.34)
r²SCAN+rVV10 gap: 5.410 eV, spread 0.016 (5.410)
r²SCAN+rVV10 direct gap: 5.415 eV, spread 0.015 (5.415)
gap in the hybrid: 11.114 eV, spread 0.013 (11.114)
mean inverse hole mass: 0.04 per electron mass, spread 0.01 (0.04)
mean inverse electron mass: 0.02 per electron mass, spread 0.01 (0.02)

Polymorph F2 at 1200 K: S19 93%, F2-2 7.0%. That is 1.1 effective orderings, and DFT moved under 0.05% of the weight.
volume: 11.34 Å³/atom, spread 0.00 (11.34)
r²SCAN+rVV10 gap: 5.410 eV, spread 0.017 (5.410)
r²SCAN+rVV10 direct gap: 5.415 eV, spread 0.015 (5.415)
gap in the hybrid: 11.114 eV, spread 0.013 (11.114)
mean inverse hole mass: 0.04 per electron mass, spread 0.01 (0.04)
mean inverse electron mass: 0.02 per electron mass, spread 0.01 (0.02)

Polymorph F2 at 1500 K: S19 92%, F2-2 7.6%. That is 1.2 effective orderings, and DFT moved under 0.05% of the weight.
volume: 11.34 Å³/atom, spread 0.00 (11.34)
r²SCAN+rVV10 gap: 5.410 eV, spread 0.017 (5.410)
r²SCAN+rVV10 direct gap: 5.415 eV, spread 0.016 (5.415)
gap in the hybrid: 11.114 eV, spread 0.014 (11.114)
mean inverse hole mass: 0.04 per electron mass, spread 0.01 (0.04)
mean inverse electron mass: 0.02 per electron mass, spread 0.01 (0.02)

Polymorph F2 at 1800 K: S19 92%, F2-2 7.9%. That is 1.2 effective orderings, and DFT moved under 0.05% of the weight.
volume: 11.34 Å³/atom, spread 0.00 (11.34)
r²SCAN+rVV10 gap: 5.410 eV, spread 0.018 (5.410)
r²SCAN+rVV10 direct gap: 5.415 eV, spread 0.016 (5.415)
gap in the hybrid: 11.114 eV, spread 0.014 (11.114)
mean inverse hole mass: 0.04 per electron mass, spread 0.01 (0.04)
mean inverse electron mass: 0.02 per electron mass, spread 0.01 (0.02)

Polymorph S51, which is taken as one ordered structure:
volume: 11.13 Å³/atom
r²SCAN+rVV10 gap: 5.303 eV
r²SCAN+rVV10 direct gap: 5.308 eV
gap in the hybrid: 10.999 eV
mean inverse hole mass: 0.01 per electron mass
mean inverse electron mass: 0.04 per electron mass

Polymorph F3 at 100 K: S20 88%, F3-3 12%. That is 1.3 effective orderings, and DFT moved 10% of the weight.
volume: 11.36 Å³/atom, spread 0.00 (11.36)
r²SCAN+rVV10 gap: 5.441 eV, spread 0.010 (5.444)
r²SCAN+rVV10 direct gap: 5.445 eV, spread 0.011 (5.448)
gap in the hybrid: 11.125 eV, spread 0.006 (11.127)
mean inverse hole mass: 0.04 per electron mass, spread 0.01 (0.04)
mean inverse electron mass: 0.04 per electron mass, spread 0.01 (0.04)

Polymorph F3 at 200 K: S20 77%, F3-3 23%. That is 1.5 effective orderings, and DFT moved 11% of the weight.
volume: 11.36 Å³/atom, spread 0.00 (11.36)
r²SCAN+rVV10 gap: 5.437 eV, spread 0.013 (5.441)
r²SCAN+rVV10 direct gap: 5.441 eV, spread 0.015 (5.445)
gap in the hybrid: 11.123 eV, spread 0.008 (11.125)
mean inverse hole mass: 0.04 per electron mass, spread 0.01 (0.04)
mean inverse electron mass: 0.04 per electron mass, spread 0.01 (0.04)

Polymorph F3 at 300 K: S20 72%, F3-3 28%. That is 1.7 effective orderings, and DFT moved 10% of the weight.
volume: 11.36 Å³/atom, spread 0.00 (11.36)
r²SCAN+rVV10 gap: 5.436 eV, spread 0.013 (5.439)
r²SCAN+rVV10 direct gap: 5.440 eV, spread 0.016 (5.443)
gap in the hybrid: 11.123 eV, spread 0.008 (11.124)
mean inverse hole mass: 0.04 per electron mass, spread 0.01 (0.04)
mean inverse electron mass: 0.03 per electron mass, spread 0.01 (0.04)

Polymorph F3 at 450 K: S20 69%, F3-3 31%. That is 1.8 effective orderings, and DFT moved 7.3% of the weight.
volume: 11.36 Å³/atom, spread 0.00 (11.36)
r²SCAN+rVV10 gap: 5.435 eV, spread 0.014 (5.437)
r²SCAN+rVV10 direct gap: 5.438 eV, spread 0.016 (5.441)
gap in the hybrid: 11.122 eV, spread 0.008 (11.123)
mean inverse hole mass: 0.04 per electron mass, spread 0.01 (0.04)
mean inverse electron mass: 0.03 per electron mass, spread 0.01 (0.03)

Polymorph F3 at 600 K: S20 67%, F3-3 33%. That is 1.8 effective orderings, and DFT moved 5.8% of the weight.
volume: 11.36 Å³/atom, spread 0.00 (11.36)
r²SCAN+rVV10 gap: 5.434 eV, spread 0.014 (5.436)
r²SCAN+rVV10 direct gap: 5.438 eV, spread 0.017 (5.440)
gap in the hybrid: 11.121 eV, spread 0.009 (11.123)
mean inverse hole mass: 0.04 per electron mass, spread 0.01 (0.04)
mean inverse electron mass: 0.03 per electron mass, spread 0.01 (0.03)

Polymorph F3 at 750 K: S20 65%, F3-3 35%. That is 1.8 effective orderings, and DFT moved 4.8% of the weight.
volume: 11.36 Å³/atom, spread 0.00 (11.36)
r²SCAN+rVV10 gap: 5.434 eV, spread 0.014 (5.435)
r²SCAN+rVV10 direct gap: 5.437 eV, spread 0.017 (5.439)
gap in the hybrid: 11.121 eV, spread 0.009 (11.122)
mean inverse hole mass: 0.04 per electron mass, spread 0.01 (0.04)
mean inverse electron mass: 0.03 per electron mass, spread 0.01 (0.03)

Polymorph F3 at 900 K: S20 64%, F3-3 36%. That is 1.9 effective orderings, and DFT moved 4.1% of the weight.
volume: 11.36 Å³/atom, spread 0.00 (11.36)
r²SCAN+rVV10 gap: 5.434 eV, spread 0.015 (5.435)
r²SCAN+rVV10 direct gap: 5.437 eV, spread 0.017 (5.438)
gap in the hybrid: 11.121 eV, spread 0.009 (11.122)
mean inverse hole mass: 0.04 per electron mass, spread 0.01 (0.04)
mean inverse electron mass: 0.03 per electron mass, spread 0.01 (0.03)

Polymorph F3 at 1050 K: S20 64%, F3-3 36%. That is 1.9 effective orderings, and DFT moved 3.5% of the weight.
volume: 11.36 Å³/atom, spread 0.00 (11.36)
r²SCAN+rVV10 gap: 5.433 eV, spread 0.015 (5.434)
r²SCAN+rVV10 direct gap: 5.437 eV, spread 0.017 (5.438)
gap in the hybrid: 11.121 eV, spread 0.009 (11.122)
mean inverse hole mass: 0.04 per electron mass, spread 0.01 (0.04)
mean inverse electron mass: 0.03 per electron mass, spread 0.01 (0.03)

Polymorph F3 at 1200 K: S20 63%, F3-3 37%. That is 1.9 effective orderings, and DFT moved 3.1% of the weight.
volume: 11.36 Å³/atom, spread 0.00 (11.36)
r²SCAN+rVV10 gap: 5.433 eV, spread 0.015 (5.434)
r²SCAN+rVV10 direct gap: 5.436 eV, spread 0.017 (5.438)
gap in the hybrid: 11.121 eV, spread 0.009 (11.121)
mean inverse hole mass: 0.04 per electron mass, spread 0.01 (0.04)
mean inverse electron mass: 0.03 per electron mass, spread 0.01 (0.03)

Polymorph F3 at 1500 K: S20 63%, F3-3 37%. That is 1.9 effective orderings, and DFT moved 2.5% of the weight.
volume: 11.36 Å³/atom, spread 0.00 (11.36)
r²SCAN+rVV10 gap: 5.433 eV, spread 0.015 (5.434)
r²SCAN+rVV10 direct gap: 5.436 eV, spread 0.017 (5.437)
gap in the hybrid: 11.121 eV, spread 0.009 (11.121)
mean inverse hole mass: 0.04 per electron mass, spread 0.01 (0.04)
mean inverse electron mass: 0.03 per electron mass, spread 0.01 (0.03)

Polymorph F3 at 1800 K: S20 62%, F3-3 38%. That is 1.9 effective orderings, and DFT moved 2.1% of the weight.
volume: 11.36 Å³/atom, spread 0.00 (11.36)
r²SCAN+rVV10 gap: 5.433 eV, spread 0.015 (5.434)
r²SCAN+rVV10 direct gap: 5.436 eV, spread 0.017 (5.437)
gap in the hybrid: 11.121 eV, spread 0.009 (11.121)
mean inverse hole mass: 0.04 per electron mass, spread 0.01 (0.04)
mean inverse electron mass: 0.03 per electron mass, spread 0.01 (0.03)

Polymorph S45, which is taken as one ordered structure:
volume: 11.30 Å³/atom
r²SCAN+rVV10 gap: 5.302 eV
r²SCAN+rVV10 direct gap: 5.302 eV
gap in the hybrid: 10.983 eV
mean inverse hole mass: 0.07 per electron mass
mean inverse electron mass: 0.02 per electron mass

Polymorph S35 at 100 K, from its state S29 alone, its lowest in free energy:
volume: 11.36 Å³/atom
r²SCAN+rVV10 gap: 5.503 eV
r²SCAN+rVV10 direct gap: 5.508 eV
gap in the hybrid: 11.196 eV
mean inverse hole mass: 0.05 per electron mass
mean inverse electron mass: 0.02 per electron mass

Polymorph S35 at 200 K, from its state S35 alone, its lowest in free energy:
volume: 11.35 Å³/atom
r²SCAN+rVV10 gap: 5.485 eV
r²SCAN+rVV10 direct gap: 5.487 eV
gap in the hybrid: 11.177 eV
mean inverse hole mass: 0.05 per electron mass
mean inverse electron mass: 0.02 per electron mass

Polymorph S35 at 300 K, from its state S35 alone, its lowest in free energy:
volume: 11.35 Å³/atom
r²SCAN+rVV10 gap: 5.485 eV
r²SCAN+rVV10 direct gap: 5.487 eV
gap in the hybrid: 11.177 eV
mean inverse hole mass: 0.05 per electron mass
mean inverse electron mass: 0.02 per electron mass

Polymorph S35 at 450 K, from its state S35 alone, its lowest in free energy:
volume: 11.35 Å³/atom
r²SCAN+rVV10 gap: 5.485 eV
r²SCAN+rVV10 direct gap: 5.487 eV
gap in the hybrid: 11.177 eV
mean inverse hole mass: 0.05 per electron mass
mean inverse electron mass: 0.02 per electron mass

Polymorph S35 at 600 K, from its state S35 alone, its lowest in free energy:
volume: 11.35 Å³/atom
r²SCAN+rVV10 gap: 5.485 eV
r²SCAN+rVV10 direct gap: 5.487 eV
gap in the hybrid: 11.177 eV
mean inverse hole mass: 0.05 per electron mass
mean inverse electron mass: 0.02 per electron mass

Polymorph S35 at 750 K, from its state S35 alone, its lowest in free energy:
volume: 11.35 Å³/atom
r²SCAN+rVV10 gap: 5.485 eV
r²SCAN+rVV10 direct gap: 5.487 eV
gap in the hybrid: 11.177 eV
mean inverse hole mass: 0.05 per electron mass
mean inverse electron mass: 0.02 per electron mass

Polymorph S35 at 900 K, from its state S35 alone, its lowest in free energy:
volume: 11.35 Å³/atom
r²SCAN+rVV10 gap: 5.485 eV
r²SCAN+rVV10 direct gap: 5.487 eV
gap in the hybrid: 11.177 eV
mean inverse hole mass: 0.05 per electron mass
mean inverse electron mass: 0.02 per electron mass

Polymorph S35 at 1050 K, from its state S35 alone, its lowest in free energy:
volume: 11.35 Å³/atom
r²SCAN+rVV10 gap: 5.485 eV
r²SCAN+rVV10 direct gap: 5.487 eV
gap in the hybrid: 11.177 eV
mean inverse hole mass: 0.05 per electron mass
mean inverse electron mass: 0.02 per electron mass

Polymorph S35 at 1200 K, from its state S35 alone, its lowest in free energy:
volume: 11.35 Å³/atom
r²SCAN+rVV10 gap: 5.485 eV
r²SCAN+rVV10 direct gap: 5.487 eV
gap in the hybrid: 11.177 eV
mean inverse hole mass: 0.05 per electron mass
mean inverse electron mass: 0.02 per electron mass

Polymorph S35 at 1500 K, from its state S35 alone, its lowest in free energy:
volume: 11.35 Å³/atom
r²SCAN+rVV10 gap: 5.485 eV
r²SCAN+rVV10 direct gap: 5.487 eV
gap in the hybrid: 11.177 eV
mean inverse hole mass: 0.05 per electron mass
mean inverse electron mass: 0.02 per electron mass

Polymorph S35 at 1800 K, from its state S35 alone, its lowest in free energy:
volume: 11.35 Å³/atom
r²SCAN+rVV10 gap: 5.485 eV
r²SCAN+rVV10 direct gap: 5.487 eV
gap in the hybrid: 11.177 eV
mean inverse hole mass: 0.05 per electron mass
mean inverse electron mass: 0.02 per electron mass

Polymorph S34, which is taken as one ordered structure:
volume: 11.35 Å³/atom
r²SCAN+rVV10 gap: 5.494 eV
r²SCAN+rVV10 direct gap: 5.495 eV
gap in the hybrid: 11.186 eV
mean inverse hole mass: 0.06 per electron mass
mean inverse electron mass: 0.02 per electron mass

Polymorph S441, which is taken as one ordered structure:
volume: 10.92 Å³/atom
r²SCAN+rVV10 gap: 5.280 eV
r²SCAN+rVV10 direct gap: 5.281 eV
gap in the hybrid: 10.958 eV
mean inverse hole mass: 0.06 per electron mass
mean inverse electron mass: 0.04 per electron mass

Polymorph S365, which is taken as one ordered structure:
volume: 11.37 Å³/atom
r²SCAN+rVV10 gap: 5.400 eV
r²SCAN+rVV10 direct gap: 5.400 eV
gap in the hybrid: 11.028 eV
mean inverse hole mass: 0.02 per electron mass
mean inverse electron mass: 0.02 per electron mass

Polymorph S450, which is taken as one ordered structure:
volume: 11.49 Å³/atom
r²SCAN+rVV10 gap: 5.322 eV
r²SCAN+rVV10 direct gap: 5.337 eV
gap in the hybrid: 11.042 eV
mean inverse hole mass: 0.06 per electron mass
mean inverse electron mass: 0.03 per electron mass

Polymorph S560, which is taken as one ordered structure:
volume: 12.18 Å³/atom
r²SCAN+rVV10 gap: 5.493 eV
r²SCAN+rVV10 direct gap: 5.508 eV
gap in the hybrid: 11.173 eV
mean inverse hole mass: 0.12 per electron mass
mean inverse electron mass: 0.03 per electron mass

Polymorph F4 at 100 K: F4-3 100%. That is 1.0 effective orderings, and the weights are the potential's.
volume: 11.23 Å³/atom
r²SCAN+rVV10 gap: 5.254 eV
r²SCAN+rVV10 direct gap: 5.262 eV
gap in the hybrid: 10.943 eV
mean inverse hole mass: 0.10 per electron mass
mean inverse electron mass: 0.06 per electron mass

Polymorph F4 at 200 K: F4-3 100%. That is 1.0 effective orderings, and the weights are the potential's.
volume: 11.23 Å³/atom
r²SCAN+rVV10 gap: 5.254 eV
r²SCAN+rVV10 direct gap: 5.262 eV
gap in the hybrid: 10.943 eV
mean inverse hole mass: 0.10 per electron mass
mean inverse electron mass: 0.06 per electron mass

Polymorph F4 at 300 K: F4-3 100%. That is 1.0 effective orderings, and the weights are the potential's.
volume: 11.23 Å³/atom
r²SCAN+rVV10 gap: 5.254 eV
r²SCAN+rVV10 direct gap: 5.262 eV
gap in the hybrid: 10.943 eV
mean inverse hole mass: 0.10 per electron mass
mean inverse electron mass: 0.06 per electron mass

Polymorph F4 at 450 K: F4-3 100%. That is 1.0 effective orderings, and DFT moved under 0.05% of the weight.
volume: 11.23 Å³/atom, spread 0.00 (11.23)
r²SCAN+rVV10 gap: 5.254 eV
r²SCAN+rVV10 direct gap: 5.262 eV
gap in the hybrid: 10.943 eV
mean inverse hole mass: 0.10 per electron mass, spread 0.00 (0.10)
mean inverse electron mass: 0.06 per electron mass, spread 0.00 (0.06)

Polymorph F4 at 600 K: F4-3 100%. That is 1.0 effective orderings, and DFT moved 0.4% of the weight.
volume: 11.23 Å³/atom, spread 0.01 (11.23)
r²SCAN+rVV10 gap: 5.254 eV, spread 0.000 (5.254)
r²SCAN+rVV10 direct gap: 5.262 eV, spread 0.000 (5.262)
gap in the hybrid: 10.943 eV, spread 0.000 (10.943)
mean inverse hole mass: 0.10 per electron mass, spread 0.00 (0.10)
mean inverse electron mass: 0.06 per electron mass, spread 0.00 (0.06)

Polymorph F4 at 750 K: F4-3 100%. That is 1.0 effective orderings, and DFT moved 2.1% of the weight.
volume: 11.23 Å³/atom, spread 0.02 (11.24)
r²SCAN+rVV10 gap: 5.254 eV, spread 0.000 (5.255)
r²SCAN+rVV10 direct gap: 5.262 eV, spread 0.000 (5.262)
gap in the hybrid: 10.943 eV, spread 0.001 (10.944)
mean inverse hole mass: 0.10 per electron mass, spread 0.00 (0.10)
mean inverse electron mass: 0.06 per electron mass, spread 0.00 (0.06)

Polymorph F4 at 900 K: F4-3 99%. That is 1.0 effective orderings, and DFT moved 6.2% of the weight.
volume: 11.23 Å³/atom, spread 0.05 (11.27)
r²SCAN+rVV10 gap: 5.255 eV, spread 0.001 (5.255)
r²SCAN+rVV10 direct gap: 5.262 eV, spread 0.001 (5.263)
gap in the hybrid: 10.943 eV, spread 0.002 (10.945)
mean inverse hole mass: 0.10 per electron mass, spread 0.01 (0.09)
mean inverse electron mass: 0.06 per electron mass, spread 0.00 (0.06)

Polymorph F4 at 1050 K: F4-3 98%, F4-15 2.0%. That is 1.0 effective orderings, and DFT moved 13% of the weight.
volume: 11.24 Å³/atom, spread 0.09 (11.32)
r²SCAN+rVV10 gap: 5.255 eV, spread 0.001 (5.256)
r²SCAN+rVV10 direct gap: 5.262 eV, spread 0.001 (5.263)
gap in the hybrid: 10.944 eV, spread 0.003 (10.947)
mean inverse hole mass: 0.10 per electron mass, spread 0.01 (0.09)
mean inverse electron mass: 0.06 per electron mass, spread 0.01 (0.05)

Polymorph F4 at 1200 K: F4-3 95%, F4-15 4.8%. That is 1.1 effective orderings, and DFT moved 20% of the weight.
volume: 11.26 Å³/atom, spread 0.13 (11.38)
r²SCAN+rVV10 gap: 5.255 eV, spread 0.002 (5.257)
r²SCAN+rVV10 direct gap: 5.262 eV, spread 0.001 (5.264)
gap in the hybrid: 10.944 eV, spread 0.005 (10.949)
mean inverse hole mass: 0.10 per electron mass, spread 0.02 (0.08)
mean inverse electron mass: 0.06 per electron mass, spread 0.01 (0.05)

Polymorph F4 at 1500 K: F4-3 85%, F4-15 15%. That is 1.4 effective orderings, and DFT moved 30% of the weight.
volume: 11.32 Å³/atom, spread 0.23 (11.51)
r²SCAN+rVV10 gap: 5.256 eV, spread 0.003 (5.258)
r²SCAN+rVV10 direct gap: 5.263 eV, spread 0.002 (5.265)
gap in the hybrid: 10.947 eV, spread 0.008 (10.954)
mean inverse hole mass: 0.09 per electron mass, spread 0.03 (0.06)
mean inverse electron mass: 0.05 per electron mass, spread 0.02 (0.04)

Polymorph F4 at 1800 K: F4-3 70%, F4-15 30%. That is 1.7 effective orderings, and DFT moved 30% of the weight.
volume: 11.42 Å³/atom, spread 0.29 (11.61)
r²SCAN+rVV10 gap: 5.257 eV, spread 0.004 (5.260)
r²SCAN+rVV10 direct gap: 5.264 eV, spread 0.003 (5.266)
gap in the hybrid: 10.950 eV, spread 0.011 (10.957)
mean inverse hole mass: 0.08 per electron mass, spread 0.04 (0.05)
mean inverse electron mass: 0.05 per electron mass, spread 0.02 (0.03)

The average r²SCAN+rVV10 gap of polymorph F1 at 300 K, as each ordering's share times its value:
F1-2: 0.5271 × 5.360 = 2.8254
F1-1: 0.4724 × 5.335 = 2.5204
The sum is 5.3458 over shares of 0.9995, which gives 5.348 eV.

The average r²SCAN+rVV10 gap of polymorph F1 at 900 K, as each ordering's share times its value:
F1-2: 0.4456 × 5.360 = 2.3885
F1-15: 0.2828 × 5.226 = 1.4780
F1-1: 0.2715 × 5.335 = 1.4485
The sum is 5.3151 over shares of 0.9999, which gives 5.316 eV.

The average r²SCAN+rVV10 gap of polymorph F2 at 300 K, as each ordering's share times its value:
S19: 0.9765 × 5.405 = 5.2781
F2-2: 0.0235 × 5.471 = 0.1284
The sum is 5.4065 over shares of 1.0000, which gives 5.407 eV.

The average r²SCAN+rVV10 gap of polymorph F2 at 900 K, as each ordering's share times its value:
S19: 0.9375 × 5.405 = 5.0673
F2-2: 0.0625 × 5.471 = 0.3421
The sum is 5.4094 over shares of 1.0000, which gives 5.409 eV.

The average r²SCAN+rVV10 gap of polymorph F3 at 300 K, as each ordering's share times its value:
S20: 0.7228 × 5.444 = 3.9351
F3-3: 0.2772 × 5.414 = 1.5008
The sum is 5.4359 over shares of 1.0000, which gives 5.436 eV.

The average r²SCAN+rVV10 gap of polymorph F3 at 900 K, as each ordering's share times its value:
S20: 0.6444 × 5.444 = 3.5083
F3-3: 0.3556 × 5.414 = 1.9253
The sum is 5.4336 over shares of 1.0000, which gives 5.434 eV.

The average r²SCAN+rVV10 gap of polymorph F4 at 900 K, as each ordering's share times its value:
F4-3: 0.9940 × 5.254 = 5.2229
F4-15: 0.0060 × 5.264 = 0.0314
The sum is 5.2543 over shares of 1.0000, which gives 5.254 eV.

The mean density of states of polymorph F1 at 300 K, per eV and atom, every 0.2 eV from -8 eV, with each ordering's valence top or Fermi level at 0:
0.00 0.00 0.00 0.00 0.00 0.00 0.00 0.00 0.00 0.07 0.39 0.09 0.00 0.00 0.00 0.00 0.00 0.00 0.01 0.26 0.92 0.47 0.01 0.03 0.54 1.05 1.16 1.07 0.91 0.72 0.93 0.71 0.63 0.76 1.31 1.64 1.95 1.26 1.17 1.26 0.66 0.02 0.00 0.00 0.00 0.00 0.00 0.00 0.00 0.00 0.00 0.00 0.00 0.00 0.00 0.00 0.00 0.00 0.00 0.00 0.00 0.00 0.00 0.00 0.00 0.00 0.13 1.22 0.32 0.00 0.00

The mean density of states of polymorph F1 at 900 K, per eV and atom, every 0.2 eV from -8 eV, with each ordering's valence top or Fermi level at 0:
0.00 0.00 0.00 0.00 0.00 0.00 0.00 0.00 0.00 0.07 0.40 0.09 0.00 0.00 0.00 0.00 0.00 0.00 0.00 0.24 0.95 0.46 0.02 0.07 0.61 1.00 1.16 1.08 0.89 0.73 0.94 0.72 0.59 0.79 1.34 1.72 1.90 1.20 1.14 1.22 0.65 0.02 0.00 0.00 0.00 0.00 0.00 0.00 0.00 0.00 0.00 0.00 0.00 0.00 0.00 0.00 0.00 0.00 0.00 0.00 0.00 0.00 0.00 0.00 0.00 0.01 0.30 1.11 0.26 0.00 0.00

The mean density of states of polymorph F2 at 300 K, per eV and atom, every 0.2 eV from -8 eV, with each ordering's valence top or Fermi level at 0:
0.00 0.00 0.00 0.00 0.00 0.00 0.00 0.00 0.00 0.00 0.21 0.32 0.01 0.00 0.00 0.00 0.00 0.00 0.00 0.02 0.62 0.95 0.07 0.00 0.23 1.04 1.24 1.23 0.95 0.61 0.84 0.97 0.62 0.49 0.99 1.79 2.04 1.48 1.20 1.00 1.01 0.06 0.00 0.00 0.00 0.00 0.00 0.00 0.00 0.00 0.00 0.00 0.00 0.00 0.00 0.00 0.00 0.00 0.00 0.00 0.00 0.00 0.00 0.00 0.00 0.00 0.06 1.12 0.48 0.00 0.00

The mean density of states of polymorph F2 at 900 K, per eV and atom, every 0.2 eV from -8 eV, with each ordering's valence top or Fermi level at 0:
0.00 0.00 0.00 0.00 0.00 0.00 0.00 0.00 0.00 0.00 0.21 0.32 0.01 0.00 0.00 0.00 0.00 0.00 0.00 0.03 0.62 0.95 0.08 0.00 0.22 1.04 1.24 1.23 0.95 0.60 0.85 0.96 0.62 0.49 0.98 1.79 2.04 1.47 1.19 1.01 1.01 0.06 0.00 0.00 0.00 0.00 0.00 0.00 0.00 0.00 0.00 0.00 0.00 0.00 0.00 0.00 0.00 0.00 0.00 0.00 0.00 0.00 0.00 0.00 0.00 0.00 0.06 1.10 0.50 0.01 0.00

The mean density of states of polymorph F3 at 300 K, per eV and atom, every 0.2 eV from -8 eV, with each ordering's valence top or Fermi level at 0:
0.00 0.00 0.00 0.00 0.00 0.00 0.00 0.00 0.00 0.00 0.18 0.35 0.02 0.00 0.00 0.00 0.00 0.00 0.00 0.02 0.54 1.00 0.11 0.00 0.14 0.93 1.32 1.19 0.95 0.69 0.82 0.84 0.80 0.45 0.98 1.67 1.95 1.50 1.22 1.16 1.10 0.07 0.00 0.00 0.00 0.00 0.00 0.00 0.00 0.00 0.00 0.00 0.00 0.00 0.00 0.00 0.00 0.00 0.00 0.00 0.00 0.00 0.00 0.00 0.00 0.00 0.04 0.93 0.68 0.01 0.00

The mean density of states of polymorph F3 at 900 K, per eV and atom, every 0.2 eV from -8 eV, with each ordering's valence top or Fermi level at 0:
0.00 0.00 0.00 0.00 0.00 0.00 0.00 0.00 0.00 0.00 0.18 0.35 0.02 0.00 0.00 0.00 0.00 0.00 0.00 0.02 0.54 1.00 0.11 0.00 0.15 0.94 1.32 1.19 0.94 0.69 0.82 0.85 0.79 0.45 0.99 1.68 1.94 1.50 1.24 1.12 1.10 0.07 0.00 0.00 0.00 0.00 0.00 0.00 0.00 0.00 0.00 0.00 0.00 0.00 0.00 0.00 0.00 0.00 0.00 0.00 0.00 0.00 0.00 0.00 0.00 0.00 0.04 0.96 0.64 0.01 0.00

The mean density of states of polymorph F4 at 300 K, per eV and atom, every 0.2 eV from -8 eV, with each ordering's valence top or Fermi level at 0:
0.00 0.00 0.00 0.00 0.00 0.00 0.00 0.00 0.01 0.26 0.27 0.02 0.00 0.00 0.00 0.00 0.00 0.00 0.05 0.53 0.90 0.19 0.04 0.57 0.69 0.80 1.08 1.01 0.98 1.00 0.85 0.68 0.41 0.98 1.25 1.38 1.64 1.55 1.08 0.80 0.92 0.04 0.00 0.00 0.00 0.00 0.00 0.00 0.00 0.00 0.00 0.00 0.00 0.00 0.00 0.00 0.00 0.00 0.00 0.00 0.00 0.00 0.00 0.00 0.00 0.02 0.80 0.81 0.02 0.00 0.00

The mean density of states of polymorph F4 at 900 K, per eV and atom, every 0.2 eV from -8 eV, with each ordering's valence top or Fermi level at 0:
0.00 0.00 0.00 0.00 0.00 0.00 0.00 0.00 0.01 0.26 0.27 0.02 0.00 0.00 0.00 0.00 0.00 0.00 0.05 0.53 0.90 0.20 0.04 0.56 0.69 0.80 1.08 1.01 0.98 1.00 0.85 0.68 0.41 0.97 1.25 1.38 1.65 1.55 1.09 0.81 0.92 0.04 0.00 0.00 0.00 0.00 0.00 0.00 0.00 0.00 0.00 0.00 0.00 0.00 0.00 0.00 0.00 0.00 0.00 0.00 0.00 0.00 0.00 0.00 0.00 0.02 0.80 0.81 0.02 0.00 0.00

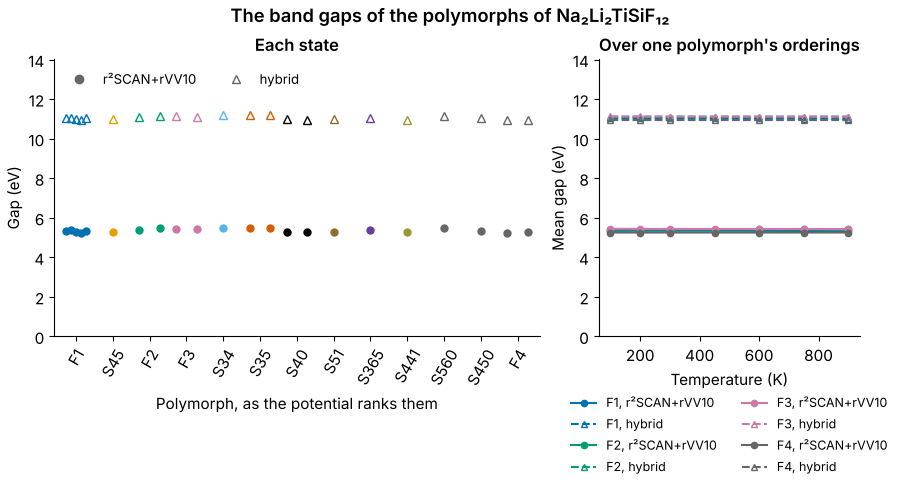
Left, the gaps of each polymorph's states that have DFT, with the hybrid's as triangles; in r²SCAN+rVV10 F1 has 5.23 to 5.36 eV, counting the cell that began quasirandom. Right, each polymorph with shared sites averaged over its own static orderings alone, with their spread shaded. In r²SCAN+rVV10 F1 has 5.35 eV at 300 K and 5.32 at 900 K; F2 has 5.41 eV at 300 K and 5.41 at 900 K; F3 has 5.44 eV at 300 K and 5.43 at 900 K; F4 has 5.25 eV at 300 K and 5.25 at 900 K.

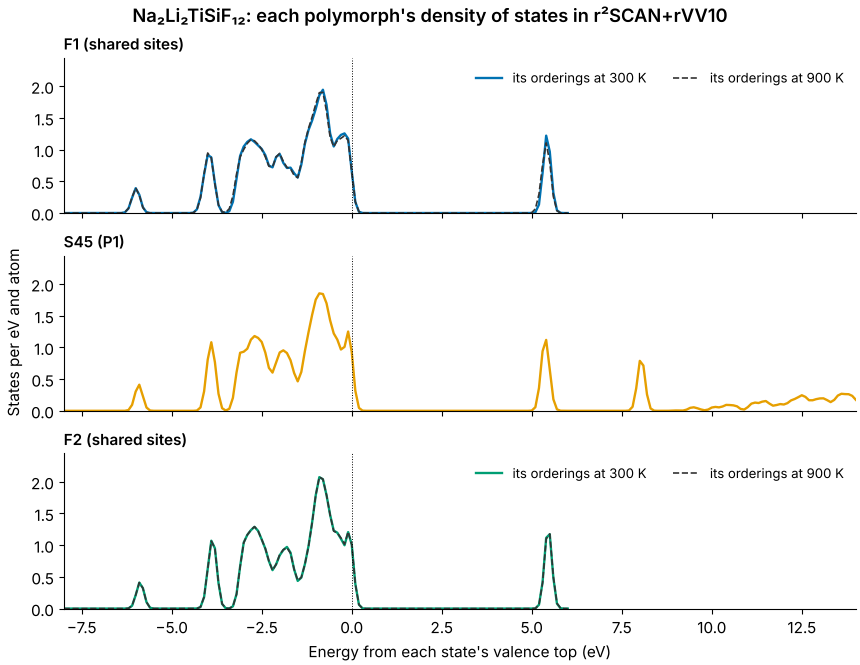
The density of states of F1, S45 and F2, the lowest 3 polymorphs in the potential at 300 K that have DFT. F1 and F2 are each averaged over its own static orderings, as weighted at 300 and 900 K. Each state's valence top is put at 0, and each is smeared by 0.1 eV.
